# Photoelasticity: CeCr2AgO8, polymorph S1

The nominal charges in CeCr2AgO8 are Ce +3, Cr +6, Ag +1 and O -2.

The modes are from r²SCAN+rVV10 with a Hubbard U of 4.61 eV on Ce, and the response to a field from HSE06, in our DFT code. The log of the vibrations tells of the spins and the U.

A strain changes the refractive indices. The photoelastic tensor p is the slope of the inverse of ε∞ against the strain.

The relaxed cell was strained in each of the six ways, in both senses, with the atoms held at their fractional places. The stress in GPa, positive in tension, and the forces in eV/Å are from r²SCAN+rVV10 with a Hubbard U of 4.61 eV on Ce on a mesh of 6×5×4 k-points. ε∞ is from HSE06 on a mesh of 3×2×2. Shears are engineering strains, and tensors are listed as xx, yy, zz, yz, xz and xy. Our DFT code returned:

```
strain xx +1%
stress 2.8083 1.1306 1.0433 -0.0181 -0.0800 0.1377
ε∞ 4.581125 4.227284 4.256941 -0.151509 0.156090 -0.137972
O1 0.27991 -0.18459 0.04875
O2 -0.27991 0.18459 -0.04875
O3 0.02946 -0.02330 0.04013
O4 -0.02946 0.02330 -0.04013
O5 -0.28412 -0.19460 -0.03135
O6 0.28412 0.19460 0.03135
O7 -0.02611 -0.00847 0.04756
O8 0.02611 0.00847 -0.04756
O9 -0.02892 0.03308 0.08076
O10 0.02892 -0.03308 -0.08076
O11 -0.20571 0.13356 0.04892
O12 0.20571 -0.13356 -0.04892
O13 -0.05600 -0.03410 -0.09056
O14 0.05600 0.03410 0.09056
O15 -0.38306 -0.21248 0.03707
O16 0.38306 0.21248 -0.03707
Cr1 -0.16788 -0.29678 0.13462
Cr2 0.16788 0.29678 -0.13462
Cr3 0.08455 0.31165 -0.09903
Cr4 -0.08455 -0.31165 0.09903
Ag1 -0.00270 -0.01976 0.01289
Ag2 0.00270 0.01976 -0.01289
Ce1 0.00016 0.01380 -0.01979
Ce2 -0.00016 -0.01380 0.01979

strain xx -1%
stress -2.9770 -1.2146 -1.1197 0.0242 0.0852 -0.1582
ε∞ 4.582582 4.259333 4.309272 -0.158375 0.166510 -0.133022
O1 -0.29368 0.19863 -0.05199
O2 0.29368 -0.19863 0.05199
O3 -0.02913 0.02359 -0.04098
O4 0.02913 -0.02359 0.04098
O5 0.30467 0.21005 0.03287
O6 -0.30467 -0.21005 -0.03287
O7 0.02561 0.00870 -0.04993
O8 -0.02561 -0.00870 0.04993
O9 0.02643 -0.03458 -0.08352
O10 -0.02643 0.03458 0.08352
O11 0.21556 -0.14385 -0.05294
O12 -0.21556 0.14385 0.05294
O13 0.05447 0.03397 0.09139
O14 -0.05447 -0.03397 -0.09139
O15 0.40614 0.22919 -0.03972
O16 -0.40614 -0.22919 0.03972
Cr1 0.18329 0.32266 -0.14225
Cr2 -0.18329 -0.32266 0.14225
Cr3 -0.09262 -0.33931 0.10382
Cr4 0.09262 0.33931 -0.10382
Ag1 0.00435 0.02116 -0.01272
Ag2 -0.00435 -0.02116 0.01272
Ce1 0.00167 -0.01658 0.02279
Ce2 -0.00167 0.01658 -0.02279

strain yy +1%
stress 1.1342 2.2493 1.3427 0.0285 0.0432 -0.1309
ε∞ 4.559173 4.222357 4.252950 -0.153521 0.159864 -0.131912
O1 0.12058 -0.16787 0.02877
O2 -0.12058 0.16787 -0.02877
O3 0.01775 -0.13976 0.16781
O4 -0.01775 0.13976 -0.16781
O5 -0.11086 -0.13843 -0.02383
O6 0.11086 0.13843 0.02383
O7 -0.03659 -0.08874 0.14779
O8 0.03659 0.08874 -0.14779
O9 -0.02828 0.23596 0.18930
O10 0.02828 -0.23596 -0.18930
O11 -0.14754 0.16867 0.05997
O12 0.14754 -0.16867 -0.05997
O13 -0.04474 -0.15256 -0.13687
O14 0.04474 0.15256 0.13687
O15 -0.09652 -0.09391 0.01081
O16 0.09652 0.09391 -0.01081
Cr1 0.07745 0.02112 -0.08623
Cr2 -0.07745 -0.02112 0.08623
Cr3 -0.01435 -0.08220 -0.01341
Cr4 0.01435 0.08220 0.01341
Ag1 -0.00646 -0.01930 0.00311
Ag2 0.00646 0.01930 -0.00311
Ce1 0.03459 -0.02799 -0.00768
Ce2 -0.03459 0.02799 0.00768

strain yy -1%
stress -1.2106 -2.3631 -1.4343 -0.0291 -0.0435 0.1383
ε∞ 4.604773 4.264657 4.314094 -0.156156 0.162632 -0.139114
O1 -0.12610 0.16921 -0.02964
O2 0.12610 -0.16921 0.02964
O3 -0.02129 0.13501 -0.17623
O4 0.02129 -0.13501 0.17623
O5 0.11612 0.13953 0.02398
O6 -0.11612 -0.13953 -0.02398
O7 0.03794 0.08602 -0.15229
O8 -0.03794 -0.08602 0.15229
O9 0.02990 -0.23905 -0.19976
O10 -0.02990 0.23905 0.19976
O11 0.15456 -0.16811 -0.05955
O12 -0.15456 0.16811 0.05955
O13 0.04569 0.15392 0.13986
O14 -0.04569 -0.15392 -0.13986
O15 0.09815 0.09284 -0.01112
O16 -0.09815 -0.09284 0.01112
Cr1 -0.08387 -0.02066 0.09417
Cr2 0.08387 0.02066 -0.09417
Cr3 0.01399 0.08372 0.01766
Cr4 -0.01399 -0.08372 -0.01766
Ag1 0.00639 0.01945 -0.00324
Ag2 -0.00639 -0.01945 0.00324
Ce1 -0.03819 0.02627 0.01160
Ce2 0.03819 -0.02627 -0.01160

strain zz +1%
stress 1.0467 1.3423 2.6444 -0.1347 0.0854 0.0142
ε∞ 4.544824 4.226150 4.281035 -0.158947 0.164185 -0.133488
O1 0.05431 -0.01610 0.01041
O2 -0.05431 0.01610 -0.01041
O3 0.01646 -0.16882 0.27329
O4 -0.01646 0.16882 -0.27329
O5 -0.03420 -0.04822 -0.04442
O6 0.03420 0.04822 0.04442
O7 -0.07510 -0.16732 0.34991
O8 0.07510 0.16732 -0.34991
O9 -0.04333 0.16900 0.25131
O10 0.04333 -0.16900 -0.25131
O11 -0.05851 0.03128 0.04095
O12 0.05851 -0.03128 -0.04095
O13 -0.10093 -0.19010 -0.33848
O14 0.10093 0.19010 0.33848
O15 -0.04577 -0.03101 0.01376
O16 0.04577 0.03101 -0.01376
Cr1 0.06142 0.28442 0.08876
Cr2 -0.06142 -0.28442 -0.08876
Cr3 0.02241 -0.30662 0.10398
Cr4 -0.02241 0.30662 -0.10398
Ag1 0.00523 0.00125 -0.00004
Ag2 -0.00523 -0.00125 0.00004
Ce1 -0.02203 -0.02214 0.05430
Ce2 0.02203 0.02214 -0.05430

strain zz -1%
stress -1.1162 -1.4348 -2.8083 0.1368 -0.0959 -0.0169
ε∞ 4.618656 4.260316 4.285207 -0.151092 0.157827 -0.137383
O1 -0.05329 0.01603 -0.00922
O2 0.05329 -0.01603 0.00922
O3 -0.01886 0.18219 -0.28841
O4 0.01886 -0.18219 0.28841
O5 0.03041 0.04995 0.04788
O6 -0.03041 -0.04995 -0.04788
O7 0.08199 0.18215 -0.37327
O8 -0.08199 -0.18215 0.37327
O9 0.04854 -0.18109 -0.26555
O10 -0.04854 0.18109 0.26555
O11 0.05673 -0.03077 -0.04415
O12 -0.05673 0.03077 0.04415
O13 0.11130 0.20237 0.35773
O14 -0.11130 -0.20237 -0.35773
O15 0.04407 0.03074 -0.01248
O16 -0.04407 -0.03074 0.01248
Cr1 -0.06651 -0.31061 -0.09566
Cr2 0.06651 0.31061 0.09566
Cr3 -0.02390 0.33513 -0.11477
Cr4 0.02390 -0.33513 0.11477
Ag1 -0.00636 0.00012 -0.00142
Ag2 0.00636 -0.00012 0.00142
Ce1 0.02416 0.02279 -0.05443
Ce2 -0.02416 -0.02279 0.05443

strain yz +2%
stress -0.0671 0.0020 -0.3576 2.1852 -0.0834 -0.0734
ε∞ 4.577926 4.236977 4.268631 -0.142888 0.163452 -0.138390
O1 -0.07918 0.04844 -0.02991
O2 0.07918 -0.04844 0.02991
O3 -0.06988 0.31204 -0.39824
O4 0.06988 -0.31204 0.39824
O5 -0.05751 -0.08581 -0.07228
O6 0.05751 0.08581 0.07228
O7 0.11412 0.24054 -0.40140
O8 -0.11412 -0.24054 0.40140
O9 -0.06026 0.29416 0.36143
O10 0.06026 -0.29416 -0.36143
O11 -0.12576 0.13297 0.05523
O12 0.12576 -0.13297 -0.05523
O13 -0.09215 -0.24136 -0.33525
O14 0.09215 0.24136 0.33525
O15 0.11602 0.05100 -0.05489
O16 -0.11602 -0.05100 0.05489
Cr1 0.38504 -0.18437 0.58842
Cr2 -0.38504 0.18437 -0.58842
Cr3 0.30311 0.05027 -0.71788
Cr4 -0.30311 -0.05027 0.71788
Ag1 0.04088 0.01866 -0.01638
Ag2 -0.04088 -0.01866 0.01638
Ce1 -0.08127 -0.00629 -0.12638
Ce2 0.08127 0.00629 0.12638

strain yz -2%
stress 0.0164 -0.1136 0.1862 -2.1729 0.0734 0.0960
ε∞ 4.585870 4.251154 4.299045 -0.167047 0.158425 -0.132942
O1 0.07648 -0.04795 0.03013
O2 -0.07648 0.04795 -0.03013
O3 0.06474 -0.28509 0.36273
O4 -0.06474 0.28509 -0.36273
O5 0.05888 0.08901 0.07503
O6 -0.05888 -0.08901 -0.07503
O7 -0.10404 -0.22835 0.36933
O8 0.10404 0.22835 -0.36933
O9 0.06862 -0.32162 -0.39269
O10 -0.06862 0.32162 0.39269
O11 0.13016 -0.13334 -0.05488
O12 -0.13016 0.13334 0.05488
O13 0.10270 0.25783 0.36081
O14 -0.10270 -0.25783 -0.36081
O15 -0.11380 -0.04812 0.05502
O16 0.11380 0.04812 -0.05502
Cr1 -0.39180 0.14576 -0.58133
Cr2 0.39180 -0.14576 0.58133
Cr3 -0.30465 -0.00534 0.70859
Cr4 0.30465 0.00534 -0.70859
Ag1 -0.04181 -0.01525 0.01951
Ag2 0.04181 0.01525 -0.01951
Ce1 0.08021 0.02212 0.12013
Ce2 -0.08021 -0.02212 -0.12013

strain xz +2%
stress -0.2170 0.0608 0.1365 -0.0797 1.5994 -0.1851
ε∞ 4.581461 4.241650 4.285627 -0.148758 0.156475 -0.137752
O1 0.09624 -0.10268 0.09761
O2 -0.09624 0.10268 -0.09761
O3 0.06934 -0.08986 0.09574
O4 -0.06934 0.08986 -0.09574
O5 -0.05727 -0.05208 -0.05346
O6 0.05727 0.05208 0.05346
O7 0.07813 0.07258 -0.11415
O8 -0.07813 -0.07258 0.11415
O9 0.12773 -0.09826 -0.13121
O10 -0.12773 0.09826 0.13121
O11 0.08100 -0.07522 -0.08531
O12 -0.08100 0.07522 0.08531
O13 -0.16363 -0.09581 -0.19359
O14 0.16363 0.09581 0.19359
O15 0.12965 0.13411 -0.04206
O16 -0.12965 -0.13411 0.04206
Cr1 0.33434 0.38347 0.07574
Cr2 -0.33434 -0.38347 -0.07574
Cr3 -0.20375 0.30845 0.09591
Cr4 0.20375 -0.30845 -0.09591
Ag1 0.00625 -0.01562 0.01067
Ag2 -0.00625 0.01562 -0.01067
Ce1 -0.02129 0.04053 -0.02381
Ce2 0.02129 -0.04053 0.02381

strain xz -2%
stress 0.1131 -0.1130 -0.2261 0.0769 -1.6050 0.1710
ε∞ 4.586145 4.247459 4.283813 -0.161314 0.165660 -0.132806
O1 -0.09602 0.10610 -0.09088
O2 0.09602 -0.10610 0.09088
O3 -0.06358 0.09261 -0.09608
O4 0.06358 -0.09261 0.09608
O5 0.05043 0.05516 0.05054
O6 -0.05043 -0.05516 -0.05054
O7 -0.07978 -0.07104 0.11172
O8 0.07978 0.07104 -0.11172
O9 -0.13093 0.09477 0.12935
O10 0.13093 -0.09477 -0.12935
O11 -0.08599 0.07703 0.08183
O12 0.08599 -0.07703 -0.08183
O13 0.16806 0.10371 0.20371
O14 -0.16806 -0.10371 -0.20371
O15 -0.13468 -0.12924 0.05366
O16 0.13468 0.12924 -0.05366
Cr1 -0.33850 -0.38548 -0.08576
Cr2 0.33850 0.38548 0.08576
Cr3 0.19952 -0.30992 -0.08348
Cr4 -0.19952 0.30992 0.08348
Ag1 -0.00731 0.01659 -0.01197
Ag2 0.00731 -0.01659 0.01197
Ce1 0.02366 -0.04592 0.02802
Ce2 -0.02366 0.04592 -0.02802

strain xy +2%
stress 0.2122 -0.3237 0.0051 -0.0873 -0.1802 1.8557
ε∞ 4.561966 4.225150 4.275542 -0.147527 0.152545 -0.109163
O1 -0.35448 0.23500 -0.08044
O2 0.35448 -0.23500 0.08044
O3 -0.01935 0.00951 -0.04045
O4 0.01935 -0.00951 0.04045
O5 -0.31846 -0.27658 -0.04918
O6 0.31846 0.27658 0.04918
O7 -0.00152 -0.02162 0.02541
O8 0.00152 0.02162 -0.02541
O9 0.05870 -0.03136 -0.05722
O10 -0.05870 0.03136 0.05722
O11 0.32286 -0.30827 -0.09835
O12 -0.32286 0.30827 0.09835
O13 -0.04265 -0.06567 -0.06599
O14 0.04265 0.06567 0.06599
O15 -0.33636 -0.23139 0.06705
O16 0.33636 0.23139 -0.06705
Cr1 -0.67161 0.15695 0.25069
Cr2 0.67161 -0.15695 -0.25069
Cr3 0.61661 0.01895 0.21174
Cr4 -0.61661 -0.01895 -0.21174
Ag1 0.01561 0.01152 -0.00027
Ag2 -0.01561 -0.01152 0.00027
Ce1 0.04691 0.09162 0.02085
Ce2 -0.04691 -0.09162 -0.02085

strain xy -2%
stress -0.3787 0.2150 -0.0564 0.0823 0.1759 -1.8389
ε∞ 4.603118 4.262282 4.293295 -0.163596 0.169111 -0.161236
O1 0.32333 -0.21127 0.07297
O2 -0.32333 0.21127 -0.07297
O3 0.01961 -0.01027 0.03849
O4 -0.01961 0.01027 -0.03849
O5 0.34958 0.29962 0.05103
O6 -0.34958 -0.29962 -0.05103
O7 0.00476 0.01963 -0.02877
O8 -0.00476 -0.01963 0.02877
O9 -0.05979 0.02365 0.05213
O10 0.05979 -0.02365 -0.05213
O11 -0.28978 0.28058 0.08958
O12 0.28978 -0.28058 -0.08958
O13 0.04468 0.06970 0.07072
O14 -0.04468 -0.06970 -0.07072
O15 0.36272 0.24404 -0.07163
O16 -0.36272 -0.24404 0.07163
Cr1 0.66455 -0.11938 -0.25545
Cr2 -0.66455 0.11938 0.25545
Cr3 -0.62024 -0.05306 -0.20530
Cr4 0.62024 0.05306 0.20530
Ag1 -0.01400 -0.00814 0.00118
Ag2 0.01400 0.00814 -0.00118
Ce1 -0.04032 -0.09270 -0.01920
Ce2 0.04032 0.09270 0.01920
```

For the strain xx, ε∞ xx has the slope (4.581125 − 4.582582)/0.02 = -0.0729. The slope of the inverse is −ε∞⁻¹ (slope) ε∞⁻¹. Here and for the indices, ε∞ is the unstrained one of the permittivity's run, from a mesh of 4×3×3, whose xx, yy, zz, yz, xz and xy are 4.6018, 4.2920, 4.2991, -0.1614, 0.1580, -0.1417. With the light's pairs xx, yy, zz, yz, xz and xy as rows and the strains as columns, and averaged over the symmetry, p with the atoms held is:

```
 0.003   0.107   0.176   0.010   0.005   0.044
 0.087   0.114   0.094   0.017   0.007   0.045
 0.139   0.166   0.014   0.039  -0.005   0.021
-0.010   0.004   0.025  -0.031  -0.017  -0.016
 0.022  -0.003  -0.022  -0.009   0.011   0.016
 0.017  -0.011  -0.003   0.009   0.008  -0.062
```

The strain's forces shift the atoms by the inverse of the force constants times those forces, and the Raman tensors turn the shifts into a further change of ε∞, 4π/V times their product. That adds:

```
 0.255   0.135   0.178   0.027  -0.002  -0.014
 0.146   0.307   0.154   0.007   0.008   0.005
 0.179   0.155   0.262   0.018   0.026   0.010
 0.064   0.061   0.037   0.071  -0.008  -0.003
 0.010   0.029   0.048   0.011   0.072  -0.014
 0.012   0.008   0.036  -0.016  -0.014   0.035
```

So the whole tensor is:

```
 0.258   0.242   0.354   0.037   0.003   0.029
 0.234   0.421   0.248   0.025   0.015   0.050
 0.318   0.321   0.276   0.057   0.022   0.032
 0.054   0.065   0.062   0.040  -0.025  -0.019
 0.032   0.026   0.026   0.003   0.083   0.002
 0.028  -0.003   0.033  -0.008  -0.007  -0.027
```

The strain zz was repeated from a mesh of 4×3×3, which returned these values of ε∞ for its two senses:

```
4.565358 4.275257 4.296941 -0.165465 0.161165 -0.139741
4.639775 4.309921 4.302643 -0.157742 0.154351 -0.143642
```

Its largest entry is p₂₂ = 0.421. The tests of the frequencies move the ions' part by up to 0.0004, and an error of 4% in every Raman tensor, half of the largest change that the finer mesh made in a tensor's square, by up to 0.0117. That repeat moves its column by up to 0.0042. In quadrature, and rounded up, that is ±0.013. The cutoff and the size of the strains weren't tested.

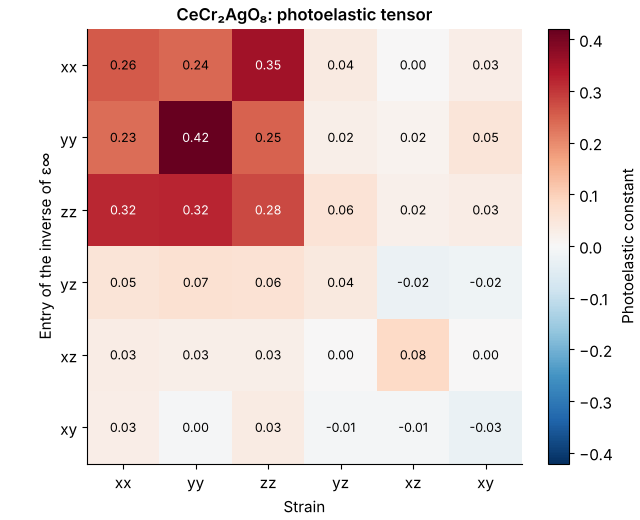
The photoelastic constants of polymorph S1 of CeCr2AgO8, with the atoms free: the change of each entry of the inverse of ε∞ for each strain.

The same stresses and forces give the elastic constants in GPa, with the atoms free:

```
107.6   56.8   62.3   -6.1   11.5    2.6
 56.8  112.5   57.2   -5.8    6.6   -8.6
 62.3   57.2  101.4   -8.9   21.9    3.4
 -6.1   -5.8   -8.9   27.5   -5.0    0.2
 11.5    6.6   21.9   -5.0   30.3   -5.9
  2.6   -8.6    3.4    0.2   -5.9   25.8
```

Their inverse gives the strains for a pressure of 1 GPa as -0.4287, -0.3517, -0.7160, -0.2677, 0.7498, 0.1930%. Through p, ε∞ then changes by 0.09481, 0.07375 and 0.07952 along x, y and z, and over 2n that is 0.02210, 0.01780 and 0.01918 in the index for each GPa.

Sound bends light in proportion to n⁶p²/ρv³. The density ρ is 4969 kg/m³, and the speed v of a compression along each axis, taken as √(C/ρ) with that axis's own constant, is 4655, 4758 and 4518 m/s. With the light's polarisation as rows and the sound's direction as columns, the figures in 10⁻¹⁵ s³/kg are:

```
12.93  10.65  26.63
 8.60  26.16  10.66
16.06  15.30  13.23
```

That leaves out the coupling to shear waves along an axis of low symmetry.

The error bars are numerical, and rounded up. They leave out the functional's own error, which is usually the larger, and all effects of temperature.

```
Our DFT code, r²SCAN+rVV10+U with spin, the stress and forces of a strained cell: 24 atoms (P-1 at rest), 6×5×4 k-points, 500 eV, 30 s (median of 12 runs) on one NVIDIA H100 GPU
Our DFT code, HSE06 with spin, ε∞ of a strained cell: 24 atoms (P-1 at rest), 3×2×2 k-points, 500 eV, 4.1 min (median of 12 runs) on one NVIDIA H100 GPU
Our DFT code, HSE06 with spin, ε∞ of a strained cell, from a finer mesh: 24 atoms (P-1 at rest), 4×3×3 k-points, 500 eV, 10.8 min (median of 2 runs) on one NVIDIA H100 GPU
```
